# The melt: density, structure, diffusion, conductivity and viscosity: Sn2B2OF8, polymorph S4

The nominal charges in Sn2B2OF8 are Sn +2, B +3, O -2 and F -1.

Classical molecular dynamics of the melt in a learned interatomic potential, with diffusion from mean squared displacements and viscosity from the Green–Kubo relation. A melt has no memory of a polymorph, so this holds for the composition. The box holds 312 atoms for 82 ps, so the melt cannot part into two liquids or lose a gas as a real one might, and diffusion in so small a box is somewhat too slow. The nuclei are classical, and the potential has no explicit electrons.

A box of 312 atoms was melted at 1160 K and drawn out into a cube. Copies were run at 1.05, 1.2 and 1.35 times 730 K, from which a slab of polymorph S4 showed signs of melting beside its melt in the runs on the crystal. The melting point may lie well below that. Each settled for 12 ps and was measured for 20 ps at zero pressure, and then ran for 50 ps at its mean volume with a weak thermostat. The time step was 2 fs.

A run is left out if it swelled to over 2.5 times the volume of the crystal at rest, as when something boils off, or if its volume drifted steadily by over 6% from the first three tenths of the measured stretch to the last three. So is any run hotter than one that swelled.

| T (K) | Volume over the crystal's | Drift (%) | Kept |
| --- | --- | --- | --- |
| 770 | 1.55 ± 0.04 | -3.8 | yes |
| 880 | 1.72 ± 0.05 | 8.8 | no |
| 990 | 1.97 ± 0.07 | 8.4 | no |

At 770 K the volume still changed by over 3%, so the values there are rough.

## Density and heat capacity

The enthalpy is measured from the crystal at rest, whose volume is 13.14 Å³ per atom. Errors are from five blocks, and are doubled, since a melt's blocks are correlated. The density is 1.66054 × 32.848/V, where 32.848 is the mean atomic mass.

| T set (K) | T found (K) | Enthalpy (meV/atom) | V (Å³/atom) | Density (g/cm³) |
| --- | --- | --- | --- | --- |
| 770 | 781 | 280.8 ± 2.6 | 20.41 ± 0.49 | 2.673 ± 0.065 |

A melt that is still settling, or boiling, shows a drift. These are successive tenths of each measured stretch, as the enthalpy and V.

| Tenth | 770 K |
| --- | --- |
| 1 | 285.2, 21.17 |
| 2 | 282.9, 20.90 |
| 3 | 281.1, 20.88 |
| 4 | 277.6, 20.66 |
| 5 | 278.5, 20.30 |
| 6 | 275.9, 20.16 |
| 7 | 274.8, 19.43 |
| 8 | 284.8, 19.76 |
| 9 | 285.8, 20.44 |
| 10 | 281.0, 20.36 |

## Structure

g(r) is the density of one element's atoms at a distance r from another's, over their mean density. It was gathered in steps of 0.05 Å, and is printed in steps of 0.1 Å from the first that isn't empty.

At 770 K:

| r (Å) | B–B | B–O | B–F | B–Sn | O–O | O–F | O–Sn | F–F | F–Sn | Sn–Sn |
| --- | --- | --- | --- | --- | --- | --- | --- | --- | --- | --- |
| 1.15 | 0 | 0 | 0.01 | 0 | 0 | 0 | 0 | 0 | 0 | 0 |
| 1.25 | 0 | 12.04 | 4.84 | 0 | 0 | 0 | 0 | 0 | 0 | 0 |
| 1.35 | 0 | 52.47 | 19.89 | 0 | 0 | 0 | 0 | 0 | 0 | 0 |
| 1.45 | 0 | 30.51 | 8.56 | 0 | 0 | 0 | 0 | 0 | 0 | 0 |
| 1.55 | 0 | 8.03 | 1.40 | 0 | 0 | 0 | 0 | 0 | 0 | 0 |
| 1.65 | 0 | 0.93 | 0.25 | 0 | 0 | 0 | 0 | 0 | 0 | 0 |
| 1.75 | 0 | 0.09 | 0.04 | 0 | 0 | 0 | 0 | 0 | 0 | 0 |
| 1.85 | 0 | 0.02 | 0.02 | 0 | 0 | 0 | 0.04 | 0 | 0.19 | 0 |
| 1.95 | 0 | 0 | 0.02 | 0 | 0 | 0 | 0.49 | 0 | 2.01 | 0 |
| 2.05 | 0 | 0 | 0.02 | 0 | 0 | 0.04 | 1.46 | 0.06 | 4.61 | 0 |
| 2.15 | 0.03 | 0.01 | 0.02 | 0 | 0.03 | 0.96 | 1.62 | 0.81 | 4.54 | 0 |
| 2.25 | 0.32 | 0 | 0.03 | 0 | 0.06 | 6.49 | 1.21 | 2.35 | 2.96 | 0 |
| 2.35 | 1.75 | 0 | 0.05 | 0 | 0.13 | 9.97 | 0.71 | 1.77 | 1.74 | 0 |
| 2.45 | 4.42 | 0.02 | 0.07 | 0 | 0.26 | 4.26 | 0.45 | 0.87 | 1.14 | 0 |
| 2.55 | 5.05 | 0.02 | 0.12 | 0 | 0.19 | 0.86 | 0.38 | 0.93 | 0.88 | 0 |
| 2.65 | 2.59 | 0.02 | 0.22 | 0.02 | 0.20 | 0.40 | 0.43 | 1.17 | 0.82 | 0 |
| 2.75 | 0.68 | 0.02 | 0.43 | 0.11 | 0.04 | 0.40 | 0.38 | 1.39 | 0.78 | 0 |
| 2.85 | 0.14 | 0.03 | 0.61 | 0.26 | 0.05 | 0.48 | 0.43 | 1.43 | 0.80 | 0 |
| 2.95 | 0.04 | 0.11 | 0.79 | 0.43 | 0.05 | 0.57 | 0.48 | 1.31 | 0.77 | 0 |
| 3.05 | 0.05 | 0.08 | 0.86 | 0.55 | 0.30 | 0.57 | 0.38 | 1.23 | 0.77 | 0 |
| 3.15 | 0.10 | 0.11 | 0.89 | 0.78 | 0.34 | 0.56 | 0.47 | 1.11 | 0.81 | 0.01 |
| 3.25 | 0.18 | 0.16 | 0.88 | 0.87 | 0.31 | 0.56 | 0.54 | 0.98 | 0.84 | 0.06 |
| 3.35 | 0.21 | 0.23 | 1.00 | 0.97 | 0.26 | 0.52 | 0.50 | 0.90 | 0.84 | 0.21 |
| 3.45 | 0.30 | 0.35 | 1.06 | 1.14 | 0.33 | 0.51 | 0.57 | 0.83 | 0.83 | 0.45 |
| 3.55 | 0.32 | 0.38 | 1.31 | 1.27 | 0.29 | 0.56 | 0.57 | 0.81 | 0.84 | 0.77 |
| 3.65 | 0.45 | 0.39 | 1.37 | 1.32 | 0.36 | 0.52 | 0.59 | 0.79 | 0.87 | 0.97 |
| 3.75 | 0.63 | 0.56 | 1.12 | 1.41 | 0.37 | 0.55 | 0.66 | 0.78 | 0.98 | 1.37 |
| 3.85 | 0.71 | 0.66 | 0.97 | 1.44 | 0.43 | 0.58 | 0.78 | 0.77 | 1.05 | 1.99 |
| 3.95 | 0.67 | 0.70 | 0.96 | 1.43 | 0.50 | 0.63 | 0.85 | 0.81 | 1.05 | 2.75 |
| 4.05 | 0.80 | 0.74 | 0.95 | 1.34 | 0.46 | 0.63 | 0.84 | 0.87 | 1.12 | 3.25 |
| 4.15 | 0.79 | 0.74 | 0.95 | 1.28 | 0.50 | 0.65 | 1.03 | 0.93 | 1.14 | 3.46 |
| 4.25 | 0.97 | 0.73 | 0.92 | 1.30 | 0.63 | 0.70 | 1.20 | 1.00 | 1.17 | 3.06 |
| 4.35 | 0.96 | 0.82 | 0.92 | 1.18 | 0.62 | 0.79 | 1.18 | 1.06 | 1.21 | 2.09 |
| 4.45 | 0.90 | 0.84 | 0.89 | 1.16 | 0.69 | 0.84 | 1.29 | 1.09 | 1.23 | 1.51 |
| 4.55 | 1.02 | 0.85 | 0.88 | 1.06 | 0.67 | 0.92 | 1.24 | 1.11 | 1.23 | 1.09 |
| 4.65 | 1.02 | 0.85 | 0.85 | 1.04 | 0.82 | 0.99 | 1.42 | 1.10 | 1.18 | 0.98 |
| 4.75 | 1.04 | 0.90 | 0.87 | 0.99 | 0.87 | 1.01 | 1.31 | 1.08 | 1.20 | 0.98 |
| 4.85 | 1.04 | 0.93 | 0.84 | 0.98 | 1.04 | 1.08 | 1.33 | 1.05 | 1.14 | 0.86 |
| 4.95 | 1.00 | 0.93 | 0.88 | 0.99 | 0.94 | 1.09 | 1.32 | 1.08 | 1.11 | 0.87 |
| 5.05 | 1.11 | 1.01 | 0.88 | 0.92 | 1.24 | 1.08 | 1.35 | 1.07 | 1.05 | 0.88 |
| 5.15 | 1.09 | 0.96 | 0.91 | 1.00 | 1.06 | 1.08 | 1.21 | 1.06 | 0.98 | 0.87 |
| 5.25 | 1.07 | 1.08 | 0.93 | 0.98 | 1.07 | 1.11 | 1.12 | 1.06 | 0.95 | 0.86 |
| 5.35 | 1.03 | 1.04 | 0.99 | 0.97 | 1.02 | 1.08 | 1.18 | 1.03 | 0.91 | 0.87 |
| 5.45 | 1.02 | 1.12 | 1.00 | 0.96 | 1.02 | 1.04 | 1.02 | 1.02 | 0.89 | 0.88 |
| 5.55 | 1.02 | 1.08 | 1.05 | 0.96 | 1.10 | 1.05 | 1.08 | 1.00 | 0.87 | 0.90 |
| 5.65 | 0.96 | 1.06 | 1.08 | 0.94 | 1.02 | 1.00 | 1.00 | 0.98 | 0.83 | 0.92 |
| 5.75 | 0.96 | 1.06 | 1.10 | 0.92 | 1.04 | 0.99 | 0.93 | 0.98 | 0.87 | 0.89 |
| 5.85 | 1.00 | 1.11 | 1.10 | 0.94 | 1.03 | 0.99 | 0.94 | 0.97 | 0.88 | 0.90 |
| 5.95 | 1.03 | 1.07 | 1.12 | 0.93 | 1.09 | 1.02 | 0.84 | 0.95 | 0.90 | 0.89 |

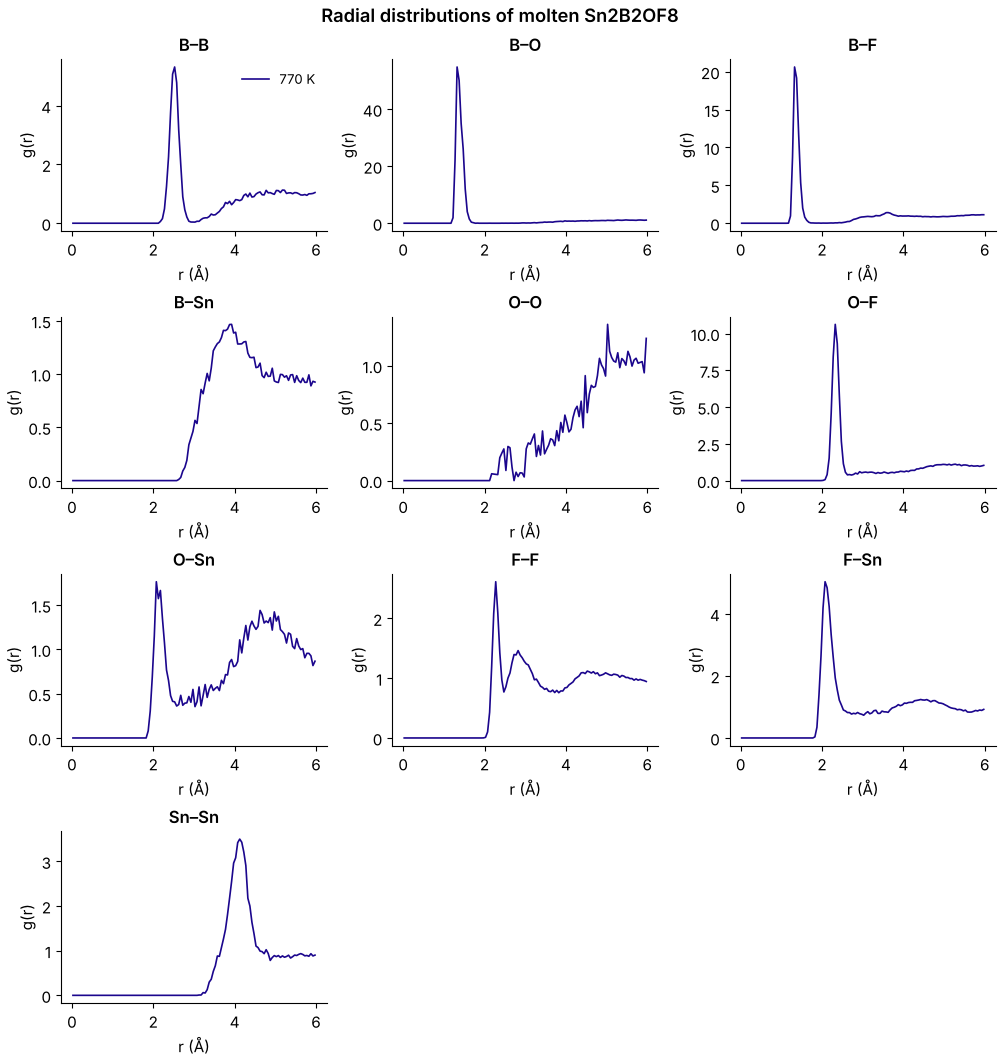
The radial distribution of each pair of elements in molten Sn2B2OF8, at 770 K.

The number of neighbours is the integral of 4πr²ρ g(r) out to the minimum after the first peak, on the finer steps. A peak under 0.8 doesn't count, and a pair is left out unless g(r), smoothed, then falls to under 1 and under 0.6 of the peak within the range gathered.

| T (K) | Pair | Peak (Å) | Height | Minimum (Å) | Of the second round the first | Of the first round the second |
| --- | --- | --- | --- | --- | --- | --- |
| 770 | B–B | 2.53 | 5.3 | 3.00 | 0.91 | 0.91 |
| 770 | B–O | 1.33 | 54.8 | 2.00 | 0.95 | 1.90 |
| 770 | B–F | 1.33 | 20.6 | 2.05 | 2.50 | 0.63 |
| 770 | O–F | 2.33 | 10.6 | 2.75 | 4.85 | 0.61 |
| 770 | O–Sn | 2.08 | 1.8 | 2.60 | 0.29 | 0.15 |
| 770 | F–F | 2.27 | 2.6 | 2.55 | 1.27 | 1.27 |
| 770 | F–Sn | 2.08 | 5.0 | 3.00 | 1.05 | 4.20 |
| 770 | Sn–Sn | 4.12 | 3.5 | 4.95 | 4.33 | 4.33 |

## Diffusion

The mean squared displacement of B, in Å²:

| Time (ps) | 770 K |
| --- | --- |
| 0.1 | 0.20 |
| 0.2 | 0.59 |
| 0.3 | 1.04 |
| 0.4 | 1.49 |
| 0.7 | 2.68 |
| 1.2 | 4.33 |
| 1.9 | 6.20 |
| 3.1 | 8.86 |
| 5.0 | 12.70 |
| 7.5 | 17.12 |
| 10.0 | 21.04 |
| 12.5 | 24.97 |
| 15.0 | 28.34 |
| 17.5 | 31.34 |
| 20.0 | 34.36 |

The mean squared displacement of O, in Å²:

| Time (ps) | 770 K |
| --- | --- |
| 0.1 | 0.32 |
| 0.2 | 0.78 |
| 0.3 | 1.17 |
| 0.4 | 1.55 |
| 0.7 | 2.55 |
| 1.2 | 3.91 |
| 1.9 | 5.53 |
| 3.1 | 7.75 |
| 5.0 | 11.16 |
| 7.5 | 15.17 |
| 10.0 | 18.73 |
| 12.5 | 21.68 |
| 15.0 | 24.87 |
| 17.5 | 27.76 |
| 20.0 | 31.62 |

The mean squared displacement of F, in Å²:

| Time (ps) | 770 K |
| --- | --- |
| 0.1 | 0.40 |
| 0.2 | 0.99 |
| 0.3 | 1.58 |
| 0.4 | 2.12 |
| 0.7 | 3.52 |
| 1.2 | 5.35 |
| 1.9 | 7.34 |
| 3.1 | 10.14 |
| 5.0 | 13.90 |
| 7.5 | 17.95 |
| 10.0 | 21.64 |
| 12.5 | 25.59 |
| 15.0 | 29.03 |
| 17.5 | 31.93 |
| 20.0 | 34.83 |

The mean squared displacement of Sn, in Å²:

| Time (ps) | 770 K |
| --- | --- |
| 0.1 | 0.12 |
| 0.2 | 0.31 |
| 0.3 | 0.52 |
| 0.4 | 0.74 |
| 0.7 | 1.36 |
| 1.2 | 2.21 |
| 1.9 | 3.25 |
| 3.1 | 4.82 |
| 5.0 | 7.11 |
| 7.5 | 9.57 |
| 10.0 | 11.95 |
| 12.5 | 14.43 |
| 15.0 | 17.04 |
| 17.5 | 19.31 |
| 20.0 | 21.69 |

D is a sixth of the slope between a tenth and four tenths of the run, with an error from resampling the atoms. The table has it in 10⁻⁵ cm²/s, which is a tenth of an Å²/ps.

| Element | 770 K |
| --- | --- |
| B | 2.40 ± 0.28 |
| O | 2.21 ± 0.34 |
| F | 2.34 ± 0.13 |
| Sn | 1.63 ± 0.16 |

## Ionic conductivity

If the ions moved independently with their nominal charges, σ would be Σ N q² D / (V kT), which is 16.02 S/cm when q is in e, D in Å²/ps, V in Å³ and kT in eV. At 770 K that is 16.02 × (48 × 3² × 0.2397 + 24 × 2² × 0.2208 + 192 × 1² × 0.2337 + 48 × 2² × 0.1627)/(6366 × 0.0664) = 7.62 S/cm. Ions that are bound in a complex move together and carry less. So the second value uses the growth of the squared total dipole, Σ q r, between 1 and 3 ps, in the place of 6 t Σ N q² D. Its error is from five blocks.

| T (K) | Independent (S/cm) | Dipole's growth over 6 t V (e²/Å ps) | Together (S/cm) |
| --- | --- | --- | --- |
| 770 | 7.62 ± 0.49 | 2.17e-3 ± 5.55e-4 | 0.52 ± 0.13 |

## Viscosity

The viscosity is V/kT times the integral of a shear stress's correlation with itself. Five independent shear stresses were followed, each in two halves of the run, and the error is the standard error of those ten. The table has the integral in mPa s against its upper limit.

| Limit (ps) | 770 K |
| --- | --- |
| 0.2 | 0.51 ± 0.03 |
| 0.4 | 0.69 ± 0.06 |
| 0.6 | 0.76 ± 0.08 |
| 0.8 | 0.84 ± 0.10 |
| 1.0 | 0.88 ± 0.13 |
| 1.2 | 0.97 ± 0.13 |
| 1.4 | 1.04 ± 0.14 |
| 1.6 | 1.08 ± 0.15 |
| 1.8 | 1.11 ± 0.15 |
| 2.0 | 1.10 ± 0.16 |
| 2.2 | 1.16 ± 0.19 |
| 2.4 | 1.23 ± 0.20 |
| 2.6 | 1.27 ± 0.23 |
| 2.8 | 1.29 ± 0.25 |
| 3.0 | 1.35 ± 0.28 |
| 3.2 | 1.38 ± 0.29 |
| 3.4 | 1.38 ± 0.30 |
| 3.6 | 1.39 ± 0.31 |
| 3.8 | 1.37 ± 0.33 |
| 4.0 | 1.32 ± 0.32 |

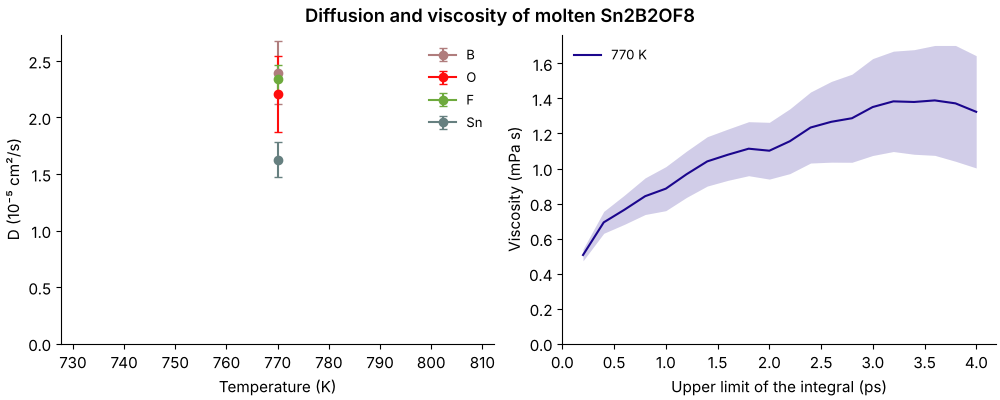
Each element's diffusion coefficient in molten Sn2B2OF8 at the one temperature that was kept (left), and the Green–Kubo integral of its shear stress with its standard error (right). Its noise grows with the limit, so a viscosity is read from the first stretch that rises by under 15%, if there is one, and leaves out any later drift.

Noise grows with the limit, so the value taken is the mean over the first stretch, from 0.6, 1, 1.4 or 2 ps to twice that, in which the integral rises by under 15%. Half that stretch's change is added to its error in quadrature. Failing such a stretch the last is used, and gives only a lower limit if the rise is larger than the error. At 770 K it is 1.30 ± 0.28 mPa s, from 2 to 4 ps.
